# Phonon polaritons: ZrBClO3, polymorph S1

The nominal charges in ZrBClO3 are Zr +4, B +3, Cl -1 and O -2.

The modes are from r²SCAN+rVV10, and the response to a field from r²SCAN, in our DFT code.

Light and a polar vibration of the same frequency mix into a phonon polariton. Its wave vector is k = 2πν√ε(ν), where ε(ν) is ε∞ plus each mode's S/(ν₀² − ν²). The strengths S follow from the Born charges and the modes, and are printed in the log of the infrared spectrum.

With ε∞ of 3.424, 3.413 and 3.603 along x, y and z, and without damping, these give the following. A dash marks a negative permittivity, at which no wave travels.

| cm⁻¹ | ε xx | ε yy | ε zz | k/2π along x, y, z's fields (cm⁻¹) |
| --- | --- | --- | --- | --- |
| 25.4 | 10.20 | 9.96 | 9.99 | 81 80 80 |
| 50.4 | 10.65 | 10.27 | 10.32 | 164 162 162 |
| 75.4 | 11.67 | 11.06 | 11.07 | 258 251 251 |
| 100.4 | 14.54 | -35.45 | 13.42 | 383 – 368 |
| 125.4 | -41.19 | 11.52 | 5.28 | – 426 288 |
| 150.4 | 21.65 | 18.69 | 12.87 | 700 650 540 |
| 175.4 | 3.01 | -0.23 | 118.42 | 304 – 1909 |
| 200.4 | 12.02 | 7.20 | 5.89 | 695 538 486 |
| 225.4 | -45.60 | 9.80 | 14.70 | – 706 864 |
| 250.4 | -0.69 | 12.84 | -28.82 | – 897 – |
| 275.4 | 1.47 | 21.31 | 1.31 | 334 1271 315 |
| 300.4 | 4.13 | -9.21 | 7.82 | 611 – 840 |
| 325.4 | 5.77 | 14.17 | -20.10 | 781 1225 – |
| 350.4 | 7.87 | 111.12 | 0.55 | 983 3694 260 |
| 375.4 | 12.34 | -18.24 | 3.22 | 1319 – 673 |
| 400.4 | 47.97 | -6.38 | 4.99 | 2773 – 894 |
| 425.4 | -12.62 | -2.68 | 7.33 | – – 1152 |
| 450.4 | -3.19 | -0.82 | 14.95 | – – 1742 |
| 475.4 | -0.55 | 0.32 | -18.51 | – 270 – |
| 500.4 | 0.75 | 1.11 | -2.11 | 434 527 – |
| 525.4 | 1.58 | 1.72 | 0.52 | 660 690 378 |
| 550.4 | 2.20 | 2.39 | 1.68 | 817 851 714 |
| 575.4 | 2.77 | 1.66 | 2.40 | 957 741 891 |
| 600.4 | 3.44 | 2.43 | 2.95 | 1114 936 1032 |
| 625.4 | 4.74 | 2.75 | 3.55 | 1362 1036 1179 |
| 650.4 | 19.84 | 2.98 | 6.50 | 2897 1123 1659 |
| 675.4 | -0.43 | 3.18 | 2.96 | – 1205 1161 |
| 700.4 | 1.44 | 3.36 | 3.87 | 842 1284 1379 |
| 725.4 | 2.11 | 3.53 | 5.52 | 1054 1362 1705 |
| 750.4 | 2.59 | 3.68 | -0.51 | 1207 1440 – |
| 775.4 | 4.80 | 3.84 | 2.53 | 1699 1519 1232 |
| 800.4 | 2.30 | 3.99 | 3.10 | 1214 1598 1408 |
| 825.4 | 2.65 | 4.14 | 3.39 | 1343 1680 1519 |
| 850.4 | 2.82 | 4.31 | 3.59 | 1429 1765 1611 |
| 875.4 | 2.95 | 4.49 | 3.75 | 1504 1854 1695 |
| 900.4 | 3.06 | 4.69 | 3.89 | 1575 1949 1775 |
| 925.4 | 3.15 | 4.91 | 4.01 | 1643 2051 1853 |
| 950.4 | 3.24 | 5.19 | 4.13 | 1711 2164 1931 |
| 975.4 | 3.32 | 5.52 | 4.25 | 1778 2292 2010 |
| 1000.4 | 3.41 | 5.95 | 4.37 | 1847 2441 2090 |
| 1025.4 | 3.51 | 6.54 | 4.49 | 1921 2622 2174 |
| 1050.4 | 3.70 | 7.39 | 4.64 | 2021 2856 2262 |
| 1075.4 | 3.22 | 8.78 | 0.40 | 1930 3186 679 |
| 1100.4 | 3.55 | 11.44 | 4.87 | 2075 3722 2429 |
| 1125.4 | 3.68 | 18.82 | 5.06 | 2158 4882 2533 |
| 1150.4 | 3.78 | 146.00 | 5.28 | 2237 13900 2643 |
| 1175.4 | 3.89 | -16.76 | 5.53 | 2319 – 2764 |
| 1200.4 | 4.02 | -6.10 | 5.84 | 2406 – 2901 |
| 1225.4 | 4.16 | -2.84 | 6.24 | 2500 – 3061 |
| 1250.4 | 4.35 | -1.25 | 6.78 | 2607 – 3255 |
| 1275.4 | 4.59 | -0.31 | 7.55 | 2733 – 3504 |
| 1300.4 | 4.94 | 0.31 | 8.75 | 2889 724 3847 |
| 1325.4 | 5.47 | 0.75 | 10.93 | 3101 1151 4381 |
| 1350.4 | 6.44 | 1.09 | 16.06 | 3427 1408 5412 |
| 1375.4 | 8.75 | 1.35 | 43.66 | 4069 1596 9088 |
| 1400.4 | 22.20 | 1.55 | -30.26 | 6598 1746 – |
| 1425.4 | -10.17 | 1.73 | -8.38 | – 1872 – |
| 1450.4 | -1.72 | 1.87 | -3.70 | – 1983 – |
| 1475.4 | 0.20 | 1.99 | -1.66 | 664 2081 – |
| 1500.4 | 1.06 | 2.09 | -0.51 | 1543 2171 – |
| 1525.4 | 1.54 | 2.19 | 0.22 | 1895 2255 721 |
| 1550.4 | 1.86 | 2.27 | 0.74 | 2114 2333 1330 |
| 1575.4 | 2.08 | 2.34 | 1.11 | 2272 2408 1663 |
| 1600.4 | 2.24 | 2.40 | 1.40 | 2397 2479 1897 |
| 1625.4 | 2.37 | 2.46 | 1.63 | 2503 2547 2078 |
| 1650.4 | 2.47 | 2.51 | 1.82 | 2595 2613 2228 |
| 1675.4 | 2.56 | 2.55 | 1.98 | 2678 2677 2356 |
| 1700.4 | 2.62 | 2.60 | 2.11 | 2755 2740 2470 |
| 1725.4 | 2.68 | 2.63 | 2.22 | 2827 2800 2572 |
| 1750.4 | 2.73 | 2.67 | 2.32 | 2895 2860 2666 |
| 1775.4 | 2.78 | 2.70 | 2.40 | 2960 2919 2753 |
| 1800.4 | 2.82 | 2.73 | 2.48 | 3023 2977 2835 |
| 1825.4 | 2.85 | 2.76 | 2.55 | 3083 3033 2913 |
| 1850.4 | 2.88 | 2.79 | 2.61 | 3142 3090 2987 |
| 1875.4 | 2.91 | 2.81 | 2.66 | 3200 3145 3058 |

Where some of the whole tensor's principal values are negative and others positive the crystal is hyperbolic, and guides light on cones. These are the ranges over which the number of negative values stays the same, leaving out those narrower than 3 cm⁻¹:

| From (cm⁻¹) | To (cm⁻¹) | Signs |
| --- | --- | --- |
| 117 | 121 | one principal value negative |
| 124 | 131 | one principal value negative |
| 158 | 163 | one principal value negative |
| 163 | 170 | two negative |
| 170 | 176 | one principal value negative |
| 177 | 189 | one principal value negative |
| 222 | 245 | one principal value negative |
| 245 | 253 | two negative |
| 253 | 267 | one principal value negative |
| 268 | 271 | two negative |
| 292 | 305 | one principal value negative |
| 321 | 347 | one principal value negative |
| 355 | 407 | one principal value negative |
| 407 | 466 | two negative |
| 467 | 484 | two negative |
| 484 | 518 | one principal value negative |
| 655 | 659 | two negative |
| 660 | 678 | one principal value negative |
| 741 | 752 | one principal value negative |
| 1154 | 1287 | one principal value negative |
| 1387 | 1411 | one principal value negative |
| 1411 | 1471 | two negative |
| 1472 | 1517 | one principal value negative |

A flat face binds a surface polariton near where ε rises through −1, and a small sphere resonates where it rises through −2. Taking each axis as if it were isotropic, and leaving out crossings that lie within 1 cm⁻¹ of a mode with strength along that axis:

| Axis | ε = −1 (cm⁻¹) | ε = −2 (cm⁻¹) |
| --- | --- | --- |
| x | 130, 169, 249, 270, 469, 672, 781, 1457 | 130, 168, 246, 270, 459, 669, 781, 1448 |
| y | 102, 175, 305, 447, 568, 1256 | 102, 174, 304, 433, 568, 1237 |
| z | 121, 188, 269, 343, 508, 659, 749, 1488 | 121, 187, 266, 340, 501, 658, 748, 1470 |

With a break of under 0.5 cm⁻¹ taken as none, the widest band in which ε is under −1 is 407.0–469.4 cm⁻¹ along x, 1153.5–1256.1 cm⁻¹ along y and 1386.8–1488.2 cm⁻¹ along z. Such a band can end within 1 cm⁻¹ of a mode, and so at a crossing that the table leaves out.

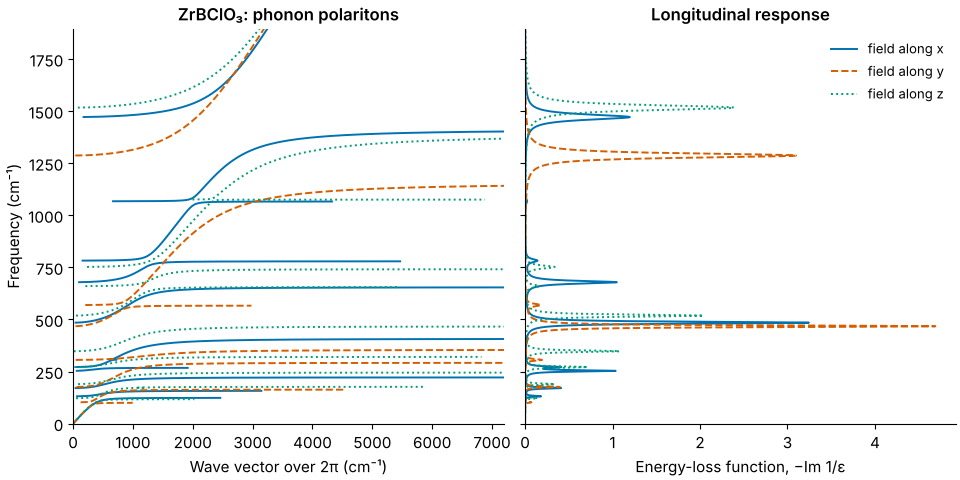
Left: the dispersion of light in polymorph S1 of ZrBClO3, without damping, for a field along each Cartesian axis. No wave travels where a curve is missing. Right: the energy-loss function with the assumed widths, which peaks at the longitudinal frequencies.

The widest ranges over which it is hyperbolic without a break, on a grid with steps of 0.32 cm⁻¹, are 1154–1287, 1387–1517 and 355–466 cm⁻¹.
